# The orderings of V2Fe5Te2S8 on framework F1

The nominal charges in V2Fe5Te2S8 are V +5, Fe +2, Te -2 and S -2. This lists ways in which its elements can be arranged on one framework, each relaxed, atoms and cell together. These energies come from a learned interatomic potential, not from DFT, and are for static structures at zero pressure.

Framework F1 was taken from state S1. In its cell of 51 atoms, V and Fe share sites, which gives 54264 arrangements. With the shared sites taken as alike it has space group C2/m, and 6 symmetry operations map the cell on itself. 1817 distinct ones were relaxed. A lattice cluster expansion proposed most of them, by importance sampling, but every energy is the potential's own.

The mean cell, in Å and degrees: a 6.868, b 9.002, c 14.417, α 90.9, β 98.6, γ 102.4
Its other atoms, in fractional coordinates:
Te 0.587 0.830 0.497
Te 0.412 0.169 0.502
Te 0.255 0.498 0.497
Te 0.079 0.836 0.503
Te 0.920 0.164 0.496
Te 0.745 0.503 0.503
S 0.700 0.879 0.914
S 0.532 0.207 0.892
S 0.468 0.794 0.108
S 0.301 0.121 0.086
S 0.699 0.075 0.699
S 0.201 0.079 0.717
S 0.302 0.925 0.301
S 0.799 0.921 0.283
S 0.366 0.546 0.914
S 0.199 0.874 0.892
S 0.134 0.459 0.108
S 0.967 0.788 0.086
S 0.365 0.741 0.699
S 0.867 0.746 0.716
S 0.967 0.591 0.301
S 0.466 0.588 0.283
S 0.032 0.212 0.914
S 0.865 0.540 0.892
S 0.801 0.126 0.108
S 0.634 0.455 0.086
S 0.032 0.409 0.699
S 0.534 0.412 0.717
S 0.634 0.258 0.301
S 0.133 0.254 0.283
The shared sites:
1 0.501 0.001 0.000
2 0.475 0.960 0.798
3 0.524 0.038 0.201
4 0.902 0.957 0.626
5 0.924 0.993 0.816
6 0.079 0.007 0.184
7 0.099 0.044 0.374
8 0.166 0.666 0.000
9 0.142 0.629 0.799
10 0.190 0.705 0.202
11 0.567 0.622 0.626
12 0.589 0.660 0.817
13 0.745 0.674 0.184
14 0.764 0.710 0.374
15 0.833 0.333 0.000
16 0.809 0.295 0.799
17 0.858 0.372 0.202
18 0.234 0.289 0.626
19 0.256 0.327 0.817
20 0.411 0.340 0.184
21 0.433 0.378 0.374

Each line gives the elements on the shared sites in that order, the space group before relaxing if it isn't P1, the number of arrangements that symmetry makes the same as this one, the relaxed volume in Å³/atom, and the energy in meV per atom above the lowest state of V2Fe5Te2S8 that the search found. These are the 100 lowest of the 1817, in no order.

Fe V Fe Fe V V Fe Fe V Fe Fe Fe Fe Fe Fe Fe V Fe V Fe Fe, ×6, 16.58, +8.3
Fe Fe Fe Fe V Fe Fe Fe Fe Fe Fe V V Fe Fe V Fe Fe V V Fe, ×6, 16.57, +5.2
Fe V Fe Fe Fe V Fe V Fe Fe Fe V Fe Fe Fe Fe Fe Fe V V Fe, ×6, 16.61, +8.4
Fe V V Fe Fe Fe Fe Fe Fe Fe Fe V V Fe Fe V V Fe Fe Fe Fe, P-1, ×3, 16.60, +8.5
Fe Fe Fe Fe Fe V Fe Fe Fe Fe Fe V V Fe Fe V V Fe Fe V Fe, ×6, 16.55, +6.8
Fe Fe Fe Fe Fe V Fe Fe V Fe Fe V Fe Fe Fe Fe V Fe V V Fe, ×6, 16.59, +8.2
Fe V V Fe V Fe Fe Fe Fe V Fe Fe V Fe Fe Fe Fe Fe V Fe Fe, ×6, 16.60, +8.1
V Fe V Fe V Fe Fe Fe Fe V Fe V Fe Fe Fe Fe Fe Fe V Fe Fe, ×6, 16.63, +8.5
V Fe Fe Fe Fe Fe Fe Fe Fe Fe Fe V V Fe Fe V Fe Fe V V Fe, ×6, 16.59, +7.9
Fe V V Fe V Fe Fe Fe Fe V Fe Fe Fe Fe Fe Fe Fe Fe V V Fe, ×6, 16.61, +7.8
Fe Fe Fe Fe Fe Fe Fe Fe Fe V Fe V V Fe Fe V Fe Fe V V Fe, P-1, ×3, 16.62, +7.4
Fe V V Fe V V Fe Fe Fe Fe Fe Fe V Fe Fe Fe Fe Fe V Fe Fe, P-1, ×3, 16.59, +7.3
Fe Fe V Fe V Fe Fe Fe Fe Fe Fe V V Fe Fe Fe V Fe Fe V Fe, ×6, 16.54, +7.0
Fe Fe Fe Fe V V Fe Fe Fe V Fe V Fe Fe Fe V Fe Fe Fe V Fe, P-1, ×3, 16.62, +6.7
Fe V Fe Fe V V Fe Fe Fe Fe Fe V V Fe Fe Fe V Fe Fe Fe Fe, ×6, 16.60, +8.1
Fe Fe V Fe Fe Fe Fe Fe V V Fe V Fe Fe Fe V V Fe Fe Fe Fe, ×6, 16.60, +7.9
Fe V Fe Fe V V Fe Fe Fe Fe Fe V Fe Fe Fe Fe V Fe Fe V Fe, ×6, 16.61, +8.3
Fe Fe Fe Fe V V Fe V Fe Fe Fe V V Fe Fe V Fe Fe Fe Fe Fe, ×6, 16.60, +8.3
Fe Fe Fe Fe V V Fe Fe Fe V Fe Fe V Fe Fe Fe V Fe Fe V Fe, ×6, 16.45, +8.4
Fe V Fe Fe V Fe Fe Fe Fe V Fe V V Fe Fe Fe Fe Fe V Fe Fe, ×6, 16.56, +8.2
Fe V Fe Fe Fe V Fe Fe Fe V Fe V Fe Fe Fe Fe V Fe V Fe Fe, ×6, 16.62, +7.8
Fe Fe V Fe V Fe Fe Fe Fe V Fe V Fe Fe V Fe Fe Fe V Fe Fe, ×6, 16.60, +7.4
Fe V Fe Fe Fe V Fe Fe V V Fe Fe V Fe Fe Fe Fe Fe Fe V Fe, ×6, 16.57, +7.9
Fe V Fe Fe Fe V Fe Fe Fe V Fe Fe Fe Fe Fe V Fe Fe V V Fe, ×6, 16.62, +8.1
Fe V Fe Fe V V Fe Fe Fe Fe Fe Fe Fe Fe Fe V Fe Fe V V Fe, ×6, 16.56, +7.1
Fe Fe Fe Fe V V Fe Fe V V Fe V Fe Fe Fe Fe Fe Fe Fe V Fe, ×6, 16.60, +6.9
Fe Fe V Fe V Fe Fe Fe Fe Fe Fe V Fe Fe Fe Fe V Fe V V Fe, ×6, 16.57, +5.7
Fe Fe Fe Fe V V Fe Fe Fe V Fe Fe Fe Fe Fe Fe V Fe V V Fe, ×6, 16.59, +6.7
Fe Fe V Fe Fe Fe Fe Fe Fe Fe Fe V V Fe V Fe Fe Fe V V Fe, ×6, 16.61, +8.5
Fe V Fe Fe V V Fe Fe Fe Fe Fe Fe V Fe Fe V Fe Fe V Fe Fe, ×6, 16.55, +7.0
Fe Fe V Fe V V Fe Fe Fe V Fe V Fe Fe Fe Fe Fe Fe Fe V Fe, ×6, 16.55, +6.9
Fe Fe V Fe V Fe Fe Fe Fe V Fe Fe Fe Fe Fe Fe V Fe V V Fe, ×6, 16.57, +6.8
Fe Fe Fe Fe Fe V Fe Fe Fe Fe Fe V V Fe V Fe Fe Fe V V Fe, ×6, 16.60, +5.1
Fe V Fe Fe V V Fe Fe Fe Fe Fe Fe V Fe V Fe Fe Fe Fe V Fe, ×6, 16.59, +8.3
Fe Fe Fe Fe V V Fe V Fe Fe Fe V Fe Fe V Fe Fe Fe Fe V Fe, P-1, ×3, 16.62, +8.5
Fe V Fe Fe Fe V Fe Fe Fe Fe Fe V V Fe Fe V Fe Fe Fe V Fe, ×6, 16.60, +4.5
Fe V V Fe V Fe Fe Fe V Fe Fe Fe V Fe Fe Fe Fe Fe V Fe Fe, ×6, 16.57, +8.2
Fe Fe Fe Fe Fe V Fe V Fe Fe Fe V Fe Fe Fe Fe V Fe V V Fe, ×6, 16.59, +8.3
V Fe Fe Fe V Fe Fe Fe Fe Fe Fe V V Fe Fe Fe Fe Fe V V Fe, ×6, 16.59, +4.9
Fe V V Fe Fe Fe Fe Fe Fe V Fe V Fe Fe Fe Fe V Fe V Fe Fe, ×6, 16.61, +6.9
Fe Fe Fe Fe V V Fe Fe Fe Fe Fe V V Fe Fe Fe V Fe Fe V Fe, ×6, 16.56, +5.1
Fe Fe Fe Fe Fe V Fe Fe Fe Fe Fe V V Fe V Fe V Fe V Fe Fe, ×6, 16.63, +8.4
Fe Fe Fe Fe V V Fe Fe Fe Fe Fe V V Fe Fe Fe Fe Fe V V Fe, C2/m, ×1, 16.59, 0.0
Fe V V Fe Fe Fe Fe Fe V V Fe Fe Fe Fe Fe Fe V Fe V Fe Fe, ×6, 16.60, +7.6
V Fe Fe Fe V Fe Fe Fe V Fe Fe Fe V Fe Fe Fe Fe Fe V V Fe, ×6, 16.60, +7.9
Fe Fe V Fe V Fe Fe Fe V V Fe V Fe Fe Fe Fe V Fe Fe Fe Fe, ×6, 16.60, +7.2
Fe V Fe Fe V Fe Fe Fe V Fe Fe V V Fe Fe Fe Fe Fe V Fe Fe, ×6, 16.45, +8.4
Fe V V Fe V Fe Fe Fe Fe Fe Fe V Fe Fe Fe Fe Fe Fe V V Fe, ×6, 16.56, +8.1
V Fe Fe Fe V Fe Fe Fe Fe Fe Fe V V Fe Fe Fe V Fe V Fe Fe, ×6, 16.60, +7.6
Fe Fe V Fe V V Fe Fe Fe Fe Fe Fe V Fe Fe Fe V Fe V Fe Fe, ×6, 16.58, +6.7
Fe V V Fe V Fe Fe Fe Fe Fe Fe V V Fe Fe Fe Fe Fe Fe V Fe, ×6, 16.60, +8.0
Fe V V Fe Fe V Fe Fe V Fe Fe Fe V Fe Fe Fe Fe Fe V Fe Fe, ×6, 16.60, +8.0
Fe Fe Fe Fe V V Fe Fe V Fe Fe Fe Fe Fe Fe Fe V Fe V V Fe, ×6, 16.61, +7.0
Fe V Fe Fe Fe V Fe Fe V Fe Fe Fe V Fe Fe V Fe Fe Fe V Fe, Cm, ×2, 16.60, +3.8
Fe V Fe Fe Fe V Fe Fe Fe Fe Fe Fe Fe Fe Fe V V Fe V V Fe, ×6, 16.61, +8.4
Fe V Fe Fe Fe V Fe Fe V Fe Fe Fe V Fe Fe Fe V Fe Fe V Fe, ×6, 16.57, +7.9
Fe V Fe Fe V Fe Fe Fe Fe Fe Fe Fe V Fe Fe V Fe Fe V V Fe, ×6, 16.57, +7.0
Fe Fe V Fe V Fe Fe Fe V V Fe Fe V Fe Fe Fe V Fe Fe Fe Fe, ×6, 16.55, +8.4
Fe Fe V Fe V V Fe Fe Fe Fe Fe Fe V Fe Fe V Fe Fe Fe V Fe, ×6, 16.57, +8.2
Fe Fe Fe Fe Fe V Fe Fe V Fe Fe V V Fe V Fe Fe Fe Fe V Fe, ×6, 16.59, +7.5
Fe Fe V Fe Fe V Fe Fe Fe V Fe V Fe Fe Fe Fe V Fe V Fe Fe, ×6, 16.56, +6.9
Fe V Fe Fe V Fe Fe Fe V Fe Fe Fe V Fe Fe Fe Fe Fe V V Fe, ×6, 16.58, +6.6
Fe Fe Fe Fe V Fe Fe V Fe Fe Fe V V Fe Fe V Fe Fe Fe V Fe, ×6, 16.61, +8.2
Fe V Fe Fe Fe V Fe Fe Fe Fe Fe Fe V Fe Fe V Fe Fe V V Fe, ×6, 16.60, +4.8
Fe Fe V Fe V Fe Fe Fe V V Fe Fe Fe Fe Fe Fe Fe Fe V V Fe, ×6, 16.60, +7.7
Fe Fe V Fe V Fe Fe Fe Fe V Fe V V Fe Fe Fe V Fe Fe Fe Fe, ×6, 16.56, +6.9
Fe Fe Fe Fe V Fe Fe Fe Fe V Fe V Fe Fe Fe V V Fe V Fe Fe, ×6, 16.57, +8.0
Fe Fe V Fe V V Fe Fe Fe Fe Fe V V Fe Fe Fe Fe Fe V Fe Fe, ×6, 16.59, +3.7
Fe Fe V Fe V Fe Fe Fe V V Fe Fe V Fe Fe Fe Fe Fe V Fe Fe, ×6, 16.61, +8.0
V Fe Fe Fe Fe V Fe Fe Fe Fe Fe V V Fe Fe V Fe Fe V Fe Fe, ×6, 16.60, +7.9
Fe Fe Fe Fe V V Fe Fe Fe Fe Fe V V Fe Fe V Fe Fe Fe V Fe, ×6, 16.60, +3.5
Fe V V Fe Fe Fe Fe Fe V V Fe Fe Fe Fe Fe V V Fe Fe Fe Fe, C2/m, ×1, 16.60, +6.4
Fe Fe Fe Fe V V Fe Fe V Fe Fe Fe V Fe Fe V V Fe Fe Fe Fe, ×6, 16.61, +7.7
Fe V Fe Fe Fe V Fe Fe Fe Fe Fe V V Fe Fe Fe V Fe Fe V Fe, ×6, 16.57, +8.1
Fe Fe Fe Fe V Fe Fe Fe V Fe Fe Fe V Fe Fe Fe V Fe V V Fe, ×6, 16.60, +8.0
V Fe Fe Fe V V Fe Fe V Fe Fe Fe V Fe Fe Fe Fe Fe Fe V Fe, ×6, 16.59, +6.8
Fe Fe Fe Fe V V Fe V Fe Fe Fe V Fe Fe Fe Fe V Fe V Fe Fe, ×6, 16.59, +6.6
Fe V Fe Fe V V Fe Fe Fe Fe Fe Fe V Fe Fe Fe V Fe V Fe Fe, ×6, 16.61, +7.2
Fe V Fe Fe V V Fe Fe V Fe Fe Fe Fe Fe Fe V V Fe Fe Fe Fe, ×6, 16.56, +8.4
Fe Fe Fe Fe V V Fe V V Fe Fe Fe V Fe Fe Fe Fe Fe Fe V Fe, ×6, 16.62, +7.3
Fe Fe V Fe Fe Fe Fe Fe Fe V Fe V V Fe Fe V Fe Fe V Fe Fe, ×6, 16.63, +8.2
Fe Fe V Fe V Fe Fe Fe Fe Fe Fe V V Fe Fe V Fe Fe Fe V Fe, P-1, ×3, 16.62, +6.8
Fe Fe V Fe V Fe Fe Fe V Fe Fe V V Fe Fe Fe Fe Fe V Fe Fe, ×6, 16.57, +7.0
Fe Fe Fe Fe V V Fe Fe Fe V Fe V V Fe Fe Fe V Fe Fe Fe Fe, ×6, 16.54, +6.9
Fe Fe V Fe Fe V Fe Fe Fe Fe Fe V V Fe Fe V V Fe Fe Fe Fe, ×6, 16.58, +8.1
Fe Fe Fe Fe V V Fe Fe V V Fe Fe Fe Fe Fe Fe Fe Fe V V Fe, P-1, ×3, 16.61, +6.7
Fe V Fe Fe V Fe Fe Fe V V Fe Fe Fe Fe Fe V Fe Fe Fe V Fe, ×6, 16.56, +8.3
Fe V V Fe Fe Fe Fe Fe Fe Fe Fe Fe V Fe Fe V Fe Fe V V Fe, ×6, 16.61, +7.9
Fe Fe Fe Fe V V Fe V V Fe Fe Fe Fe Fe Fe Fe Fe Fe V V Fe, ×6, 16.62, +8.3
V Fe Fe Fe V V Fe Fe Fe Fe Fe Fe V Fe Fe V Fe Fe Fe V Fe, ×6, 16.61, +8.3
Fe Fe V Fe V Fe Fe Fe V Fe Fe V V Fe Fe Fe V Fe Fe Fe Fe, ×6, 16.61, +8.1
Fe Fe V Fe Fe V Fe Fe Fe Fe Fe V V Fe Fe V Fe Fe V Fe Fe, P-1, ×3, 16.61, +7.0
Fe Fe Fe Fe V V Fe Fe Fe V Fe V V Fe Fe Fe Fe Fe V Fe Fe, ×6, 16.59, +4.7
Fe Fe Fe Fe V V Fe Fe V V Fe Fe V Fe Fe Fe V Fe Fe Fe Fe, ×6, 16.54, +8.5
Fe Fe V Fe Fe V Fe Fe V Fe Fe V V Fe Fe Fe Fe Fe Fe V Fe, ×6, 16.57, +8.5
Fe Fe V Fe Fe Fe Fe Fe V V Fe V Fe Fe Fe Fe V Fe V Fe Fe, ×6, 16.59, +8.2
Fe Fe Fe Fe Fe V Fe Fe Fe Fe Fe Fe V Fe Fe V V Fe V V Fe, ×6, 16.56, +8.4
V Fe Fe Fe V V Fe Fe Fe Fe Fe V V Fe Fe Fe Fe Fe Fe V Fe, ×6, 16.59, +5.4
Fe Fe Fe Fe V V Fe Fe Fe V Fe V V Fe Fe Fe Fe Fe Fe V Fe, ×6, 16.56, +5.2
Fe Fe V Fe Fe V Fe Fe Fe Fe Fe V V Fe Fe V Fe Fe Fe V Fe, ×6, 16.57, +6.8

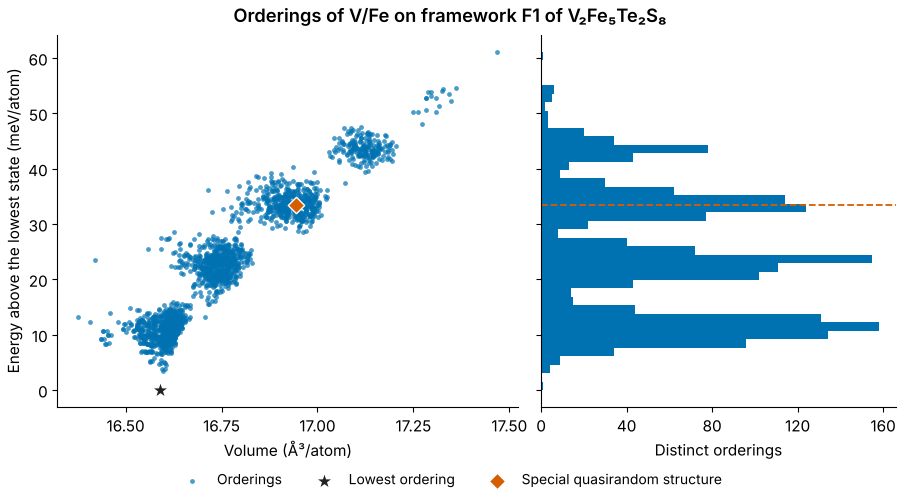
A sample of 1,817 orderings of V/Fe in the 51-atom cell of framework F1, weighted towards low energies, lies from 0.0 to +61.2 meV/atom once relaxed. The special quasirandom structure lies at +33.5.
